# Absorption with the atoms in motion: LiScAlPbBr9, polymorph F1

The nominal charges in LiScAlPbBr9 are Li +1, Sc +3, Al +3, Pb +2 and Br -1.

## Absorption with the atoms in motion, of LiScAlPbBr9 in polymorph F1

Structure: F1-1 (P1), 52 atoms; these results are for that ordering alone

Displacing a supercell's atoms lets light drive transitions that the static crystal forbids, by momentum or by symmetry, and it shifts and smears the allowed ones. So the independent-particle spectrum of the main supercell of 52 atoms, from the calculation of the gap against temperature, is compared at rest and as displaced for 300 K. Each is VASP's, in r²SCAN+rVV10 at the held density, on a 4×2×2 mesh of 8 distinct wave vectors, with Gaussians of 0.1 eV. It is used up to 6.26 eV, within which the empty bands cover every transition. The density comes from one wave vector and the mesh need not have the crystal's symmetry, so directions that should be alike can differ a little.

### At rest

The least gap on the mesh is 3.4708 eV. VASP printed these diagonal components:

```
  frequency dependent IMAGINARY DIELECTRIC FUNCTION (independent particle, no local field effects) density-density
     E(ev)      X         Y         Z
    2.500000    0.000000    0.000000    0.000000
    2.600000    0.000000    0.000000    0.000000
    2.700000    0.000000    0.000000    0.000000
    2.800000    0.000000    0.000000    0.000000
    2.900000    0.000000    0.000000    0.000000
    3.000000    0.000000    0.000000    0.000000
    3.100000    0.000000    0.000000    0.000000
    3.200000    0.000003    0.000001    0.000002
    3.300000    0.000689    0.000267    0.000331
    3.400000    0.029375    0.011224    0.011329
    3.500000    0.271517    0.111821    0.095691
    3.600000    1.062708    0.384425    0.335419
    3.700000    2.359446    0.706496    0.798891
    3.800000    2.812649    1.141036    1.379703
    3.900000    2.566351    1.646669    1.925610
    4.000000    1.933746    1.934263    2.364029
    4.100000    1.423108    1.867365    2.231915
    4.200000    1.418649    1.616165    2.026766
    4.300000    1.487288    1.334582    1.834641
    4.400000    1.513362    1.348277    1.728874
    4.500000    1.605746    1.677430    1.789422
    4.600000    1.793043    1.957585    1.896326
    4.700000    2.062199    2.540700    2.011827
    4.800000    2.339929    3.408209    2.369645
    4.900000    2.778586    3.579012    3.197209
    5.000000    3.521239    3.840621    4.081555
    5.100000    4.479303    4.549147    4.542609
    5.200000    6.180012    5.376936    4.977395
    5.300000    8.328781    6.858443    5.930839
    5.400000    7.913241    7.067155    5.847613
    5.500000    6.562765    6.646694    5.784986
    5.600000    5.387275    6.076004    5.748568
    5.700000    4.769015    5.716035    5.631706
    5.800000    4.778007    5.430823    5.119655
    5.900000    4.694844    4.550013    4.677945
    6.000000    4.201808    3.849900    4.351237
    6.100000    3.448601    3.384167    3.865087
    6.200000    3.070659    2.984839    3.410643
```

### At 300 K, pattern 1, forward

The least gap on the mesh is 3.2820 eV. VASP printed these diagonal components:

```
  frequency dependent IMAGINARY DIELECTRIC FUNCTION (independent particle, no local field effects) density-density
     E(ev)      X         Y         Z
    2.500000    0.000000    0.000000    0.000000
    2.600000    0.000000    0.000000    0.000000
    2.700000    0.000000    0.000000    0.000000
    2.800000    0.000000    0.000000    0.000000
    2.900000    0.000000    0.000000    0.000000
    3.000000    0.000001    0.000001    0.000001
    3.100000    0.000338    0.000260    0.000156
    3.200000    0.013889    0.010928    0.007047
    3.300000    0.109409    0.087944    0.064516
    3.400000    0.247264    0.194421    0.176112
    3.500000    0.413399    0.263771    0.258619
    3.600000    0.877153    0.486384    0.389527
    3.700000    1.597977    1.003511    0.725249
    3.800000    1.824324    1.495554    1.148817
    3.900000    1.839573    1.513412    1.548887
    4.000000    2.193222    1.305598    1.824944
    4.100000    2.135338    1.368066    1.968231
    4.200000    2.018190    1.572209    2.084272
    4.300000    2.003964    1.771308    2.032275
    4.400000    2.010737    1.983869    2.073624
    4.500000    2.149608    2.256962    2.293828
    4.600000    2.403788    2.552233    2.755398
    4.700000    2.774418    2.955315    3.040503
    4.800000    3.404760    3.625945    3.374213
    4.900000    4.154250    4.385496    3.883302
    5.000000    4.669235    4.762813    4.560815
    5.100000    5.042108    5.076807    4.847658
    5.200000    5.325008    5.950779    4.997027
    5.300000    5.661989    7.025367    5.297687
    5.400000    5.679194    7.085575    5.305468
    5.500000    5.615540    6.351894    4.963113
    5.600000    5.527980    5.530587    4.866394
    5.700000    5.263568    4.662236    4.727319
    5.800000    5.164542    4.355465    4.544374
    5.900000    4.731766    4.322383    4.454282
    6.000000    4.101471    3.806248    4.140731
    6.100000    3.690582    3.269788    3.797395
    6.200000    3.550565    2.919522    3.505657
```

### At 300 K, pattern 1, reversed

The least gap on the mesh is 3.2474 eV. VASP printed these diagonal components:

```
  frequency dependent IMAGINARY DIELECTRIC FUNCTION (independent particle, no local field effects) density-density
     E(ev)      X         Y         Z
    2.500000    0.000000    0.000000    0.000000
    2.600000    0.000000    0.000000    0.000000
    2.700000    0.000000    0.000000    0.000000
    2.800000    0.000000    0.000000    0.000000
    2.900000    0.000000    0.000000    0.000000
    3.000000    0.000004    0.000005    0.000003
    3.100000    0.000611    0.000574    0.000368
    3.200000    0.019625    0.012249    0.009596
    3.300000    0.164702    0.072277    0.071646
    3.400000    0.591267    0.236634    0.259834
    3.500000    1.417403    0.562119    0.684052
    3.600000    2.399053    0.899802    1.393189
    3.700000    2.288788    0.975680    1.809445
    3.800000    1.662186    1.126310    1.954145
    3.900000    1.223893    1.223890    1.922369
    4.000000    1.033869    1.183551    1.735692
    4.100000    1.018189    1.240747    1.497765
    4.200000    1.049464    1.383917    1.520185
    4.300000    1.254166    1.468899    1.719407
    4.400000    1.655892    1.668202    1.986307
    4.500000    2.013786    2.022431    2.191789
    4.600000    2.157404    2.495574    2.324238
    4.700000    2.377438    3.488109    2.789071
    4.800000    2.965469    4.326304    3.232569
    4.900000    3.719695    4.230658    3.518132
    5.000000    4.407041    4.587317    4.167254
    5.100000    5.196661    5.287796    4.818537
    5.200000    6.353722    5.507343    5.030210
    5.300000    6.869297    5.486191    4.879630
    5.400000    6.859500    5.775099    4.839322
    5.500000    6.654804    6.007510    5.241675
    5.600000    6.197176    5.940866    5.728432
    5.700000    5.234673    5.357815    5.489417
    5.800000    4.717004    4.774502    5.224031
    5.900000    4.512040    4.242137    4.793561
    6.000000    3.958972    3.764425    4.158876
    6.100000    3.547303    3.497374    3.726005
    6.200000    3.437322    3.220362    3.371001
```

### At 300 K, pattern 2, forward

The least gap on the mesh is 3.0913 eV. VASP printed these diagonal components:

```
  frequency dependent IMAGINARY DIELECTRIC FUNCTION (independent particle, no local field effects) density-density
     E(ev)      X         Y         Z
    2.500000    0.000000    0.000000    0.000000
    2.600000    0.000000    0.000000    0.000000
    2.700000    0.000000    0.000000    0.000000
    2.800000    0.000000    0.000000    0.000000
    2.900000    0.000033    0.000041    0.000037
    3.000000    0.001234    0.001474    0.001467
    3.100000    0.009132    0.008863    0.011789
    3.200000    0.036288    0.019318    0.040555
    3.300000    0.119165    0.063312    0.099620
    3.400000    0.201969    0.187604    0.157102
    3.500000    0.440686    0.371599    0.325714
    3.600000    1.136903    0.514980    0.712104
    3.700000    2.071246    0.961802    1.392848
    3.800000    2.886800    1.547112    1.772086
    3.900000    2.318749    1.632470    1.730172
    4.000000    1.605501    1.471594    1.734240
    4.100000    1.546651    1.291090    2.021385
    4.200000    1.639451    1.235227    2.199939
    4.300000    1.805878    1.318435    2.174535
    4.400000    2.041593    1.550313    2.130438
    4.500000    2.067028    1.979067    2.161867
    4.600000    2.479668    2.618245    2.265313
    4.700000    3.515269    3.244784    2.598023
    4.800000    4.165035    3.794881    3.076201
    4.900000    4.702332    4.232664    3.640153
    5.000000    5.228710    4.828216    4.076588
    5.100000    5.424043    5.477665    4.527040
    5.200000    5.343837    6.011004    5.057099
    5.300000    5.354417    6.308491    5.479257
    5.400000    5.196074    6.059503    5.636589
    5.500000    5.043057    5.670772    5.736528
    5.600000    5.032617    5.400249    5.553276
    5.700000    4.788825    4.983833    5.011517
    5.800000    4.319881    4.832107    4.536125
    5.900000    3.781444    4.559218    4.135103
    6.000000    3.532581    3.958383    3.783509
    6.100000    3.447128    3.591514    3.725688
    6.200000    3.518831    3.489963    3.630062
```

### At 300 K, pattern 2, reversed

The least gap on the mesh is 3.0773 eV. VASP printed these diagonal components:

```
  frequency dependent IMAGINARY DIELECTRIC FUNCTION (independent particle, no local field effects) density-density
     E(ev)      X         Y         Z
    2.500000    0.000000    0.000000    0.000000
    2.600000    0.000000    0.000000    0.000000
    2.700000    0.000000    0.000000    0.000000
    2.800000    0.000000    0.000000    0.000000
    2.900000    0.000079    0.000045    0.000034
    3.000000    0.001995    0.001252    0.001448
    3.100000    0.009589    0.007588    0.012638
    3.200000    0.029038    0.026648    0.041078
    3.300000    0.183845    0.160355    0.112531
    3.400000    0.742426    0.500974    0.266987
    3.500000    1.235807    0.682730    0.456130
    3.600000    1.768054    0.861833    0.734182
    3.700000    2.118948    1.226268    1.196418
    3.800000    1.967715    1.316836    1.543964
    3.900000    1.951029    1.391652    1.762855
    4.000000    1.749461    1.554893    1.842834
    4.100000    1.382441    1.672801    1.835839
    4.200000    1.303141    1.793017    1.669054
    4.300000    1.307726    2.006714    1.714139
    4.400000    1.479620    2.209360    1.903154
    4.500000    1.924507    2.652776    2.120133
    4.600000    2.225167    3.011609    2.411075
    4.700000    2.293736    3.111605    2.652886
    4.800000    2.691295    3.337572    2.984207
    4.900000    3.043925    3.625349    3.693505
    5.000000    3.307271    3.862747    4.498085
    5.100000    4.186201    4.354620    4.841313
    5.200000    5.949493    5.037760    4.871119
    5.300000    7.697721    5.482116    4.874291
    5.400000    7.671498    5.474142    5.200126
    5.500000    6.874134    5.659331    5.185274
    5.600000    5.981487    5.404065    4.967995
    5.700000    5.350712    4.924328    4.806762
    5.800000    4.925758    4.449740    4.714984
    5.900000    4.635734    4.106063    4.574903
    6.000000    4.346674    3.771844    4.371543
    6.100000    3.882959    3.443379    4.059330
    6.200000    3.613788    3.099940    3.722551
```

### The onset and the weight

VASP's data file has the same curves more finely. Averaged over the three directions, over steps of 0.02 eV, and over each pair of arrangements, they are:

```
E (eV), at rest, pattern 1, pattern 2
2.92 0.0000 0.0000 0.0001
2.94 0.0000 0.0000 0.0002
2.96 0.0000 0.0000 0.0005
2.98 0.0000 0.0000 0.0009
3.00 0.0000 0.0000 0.0015
3.02 0.0000 0.0000 0.0024
3.04 0.0000 0.0000 0.0038
3.06 0.0000 0.0001 0.0055
3.08 0.0000 0.0002 0.0075
3.10 0.0000 0.0004 0.0100
3.12 0.0000 0.0009 0.0127
3.14 0.0000 0.0019 0.0160
3.16 0.0000 0.0038 0.0200
3.18 0.0000 0.0070 0.0252
3.20 0.0000 0.0124 0.0323
3.22 0.0000 0.0206 0.0421
3.24 0.0000 0.0325 0.0553
3.26 0.0001 0.0487 0.0728
3.28 0.0002 0.0697 0.0954
3.30 0.0004 0.0954 0.1235
3.32 0.0011 0.1256 0.1576
3.34 0.0024 0.1600 0.1976
3.36 0.0049 0.1980 0.2427
3.38 0.0096 0.2395 0.2918
3.40 0.0176 0.2845 0.3428
3.42 0.0304 0.3338 0.3939
3.44 0.0495 0.3886 0.4435
3.46 0.0767 0.4504 0.4910
3.48 0.1132 0.5208 0.5376
3.50 0.1604 0.6005 0.5858
3.52 0.2194 0.6890 0.6390
3.54 0.2914 0.7844 0.7009
3.56 0.3775 0.8832 0.7740
3.58 0.4788 0.9810 0.8591
3.60 0.5950 1.0737 0.9552
3.62 0.7247 1.1579 1.0597
3.64 0.8644 1.2321 1.1693
3.66 1.0087 1.2965 1.2804
3.68 1.1517 1.3519 1.3897
3.70 1.2875 1.3997 1.4941
3.72 1.4120 1.4405 1.5906
3.74 1.5226 1.4745 1.6760
3.76 1.6193 1.5015 1.7472
3.78 1.7035 1.5214 1.8016
3.80 1.7773 1.5349 1.8379
3.82 1.8426 1.5428 1.8562
3.84 1.9014 1.5464 1.8581
3.86 1.9547 1.5473 1.8466
3.88 2.0030 1.5465 1.8251
3.90 2.0457 1.5454 1.7977
3.92 2.0805 1.5446 1.7674
3.94 2.1041 1.5446 1.7369
3.96 2.1124 1.5452 1.7080
3.98 2.1032 1.5460 1.6820
4.00 2.0764 1.5461 1.6601
4.02 2.0355 1.5448 1.6431
4.04 1.9858 1.5421 1.6317
4.06 1.9337 1.5391 1.6255
4.08 1.8845 1.5372 1.6239
4.10 1.8412 1.5383 1.6251
4.12 1.8045 1.5438 1.6277
4.14 1.7729 1.5540 1.6304
4.16 1.7441 1.5685 1.6329
4.18 1.7160 1.5859 1.6358
4.20 1.6871 1.6047 1.6402
4.22 1.6574 1.6238 1.6476
4.24 1.6275 1.6427 1.6592
4.26 1.5992 1.6623 1.6756
4.28 1.5738 1.6838 1.6965
4.30 1.5525 1.7086 1.7214
4.32 1.5360 1.7376 1.7494
4.34 1.5247 1.7713 1.7799
4.36 1.5194 1.8093 1.8125
4.38 1.5210 1.8512 1.8477
4.40 1.5308 1.8966 1.8860
4.42 1.5494 1.9451 1.9283
4.44 1.5769 1.9961 1.9757
4.46 1.6115 2.0485 2.0286
4.48 1.6505 2.1016 2.0873
4.50 1.6908 2.1547 2.1511
4.52 1.7302 2.2080 2.2186
4.54 1.7678 2.2623 2.2881
4.56 1.8044 2.3193 2.3586
4.58 1.8419 2.3808 2.4297
4.60 1.8827 2.4486 2.5020
4.62 1.9289 2.5238 2.5766
4.64 1.9829 2.6070 2.6542
4.66 2.0463 2.6986 2.7351
4.68 2.1205 2.7980 2.8183
4.70 2.2055 2.9045 2.9027
4.72 2.3000 3.0170 2.9876
4.74 2.4010 3.1338 3.0729
4.76 2.5044 3.2528 3.1597
4.78 2.6067 3.3717 3.2490
4.80 2.7057 3.4879 3.3417
4.82 2.8012 3.5991 3.4373
4.84 2.8948 3.7035 3.5345
4.86 2.9885 3.8008 3.6318
4.88 3.0847 3.8924 3.7280
4.90 3.1853 3.9821 3.8229
4.92 3.2923 4.0748 3.9170
4.94 3.4077 4.1749 4.0112
4.96 3.5334 4.2849 4.1062
4.98 3.6697 4.4033 4.2026
5.00 3.8147 4.5256 4.3003
5.02 3.9642 4.6456 4.3991
5.04 4.1125 4.7581 4.4987
5.06 4.2551 4.8607 4.5988
5.08 4.3910 4.9549 4.6996
5.10 4.5240 5.0450 4.8020
5.12 4.6630 5.1358 4.9073
5.14 4.8203 5.2307 5.0172
5.16 5.0089 5.3297 5.1328
5.18 5.2389 5.4300 5.2540
5.20 5.5140 5.5268 5.3783
5.22 5.8284 5.6160 5.5017
5.24 6.1657 5.6948 5.6179
5.26 6.4998 5.7628 5.7206
5.28 6.7994 5.8209 5.8040
5.30 7.0338 5.8694 5.8645
5.32 7.1804 5.9075 5.9013
5.34 7.2305 5.9331 5.9163
5.36 7.1916 5.9442 5.9133
5.38 7.0856 5.9403 5.8973
5.40 6.9422 5.9235 5.8727
5.42 6.7909 5.8983 5.8429
5.44 6.6520 5.8703 5.8101
5.46 6.5333 5.8443 5.7747
5.48 6.4301 5.8229 5.7366
5.50 6.3310 5.8058 5.6945
5.52 6.2252 5.7898 5.6472
5.54 6.1077 5.7695 5.5934
5.56 5.9815 5.7393 5.5324
5.58 5.8552 5.6941 5.4642
5.60 5.7383 5.6307 5.3896
5.62 5.6372 5.5488 5.3101
5.64 5.5532 5.4508 5.2274
5.66 5.4839 5.3422 5.1432
5.68 5.4249 5.2304 5.0595
5.70 5.3725 5.1233 4.9779
5.72 5.3239 5.0279 4.8999
5.74 5.2767 4.9484 4.8265
5.76 5.2277 4.8858 4.7577
5.78 5.1730 4.8371 4.6926
5.80 5.1087 4.7967 4.6298
5.82 5.0326 4.7579 4.5672
5.84 4.9448 4.7137 4.5033
5.86 4.8477 4.6590 4.4371
5.88 4.7452 4.5908 4.3687
5.90 4.6410 4.5086 4.2987
5.92 4.5378 4.4141 4.2284
5.94 4.4365 4.3106 4.1589
5.96 4.3367 4.2024 4.0908
5.98 4.2366 4.0938 4.0248
6.00 4.1340 3.9889 3.9609
6.02 4.0271 3.8910 3.8996
6.04 3.9151 3.8019 3.8414
6.06 3.7989 3.7222 3.7871
6.08 3.6813 3.6515 3.7372
6.10 3.5664 3.5885 3.6920
6.12 3.4590 3.5314 3.6512
6.14 3.3629 3.4787 3.6143
6.16 3.2804 3.4290 3.5799
6.18 3.2119 3.3811 3.5464
6.20 3.1560 3.3341 3.5124
6.22 3.1110 3.2875 3.4763
6.24 3.0747 3.2412 3.4371
```

Each is summed from zero, a row standing for 0.01 eV on either side, and the table gives the photon energy by which the area reaches each value. Areas are used since the mesh leaves spikes in the curve itself.

| Area under ε₂ from zero (eV) | Reached at rest by (eV) | At 300 K, pattern 1 (eV) | At 300 K, pattern 2 (eV) | Shift (meV) |
| --- | --- | --- | --- | --- |
| 0.01 | 3.513 | 3.340 | 3.306 | −190 ± 17 |
| 0.03 | 3.576 | 3.422 | 3.395 | −168 ± 14 |
| 0.1 | 3.669 | 3.548 | 3.534 | −128 ± 7 |
| 0.3 | 3.804 | 3.718 | 3.716 | −87 ± 1 |
| 1 | 4.162 | 4.173 | 4.121 | −15 ± 26 |
| 3 | 5.048 | 4.954 | 4.939 | −102 ± 7 |

The area in each window, in eV, shows how the motion changes the absorption there.

| Window (eV) | At rest | At 300 K |
| --- | --- | --- |
| 3.0 to 3.5 | 0.0077 | 0.0721 ± 0.0062 |
| 3.5 to 4.0 | 0.6860 | 0.6948 ± 0.0287 |
| 4.0 to 4.5 | 0.8464 | 0.8660 ± 0.0083 |
| 4.5 to 5.0 | 1.2688 | 1.5958 ± 0.0176 |
| 5.0 to 5.5 | 2.9186 | 2.7279 ± 0.0307 |
| 5.5 to 6.0 | 2.6096 | 2.4562 ± 0.0431 |

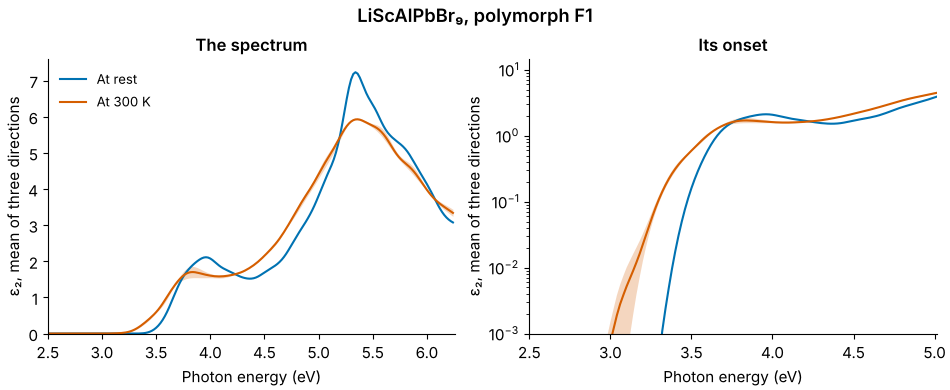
The imaginary part of the permittivity in a supercell of 52 atoms, at rest and displaced as at 300 K, on a linear and a logarithmic scale. The shading spans the two pairs of arrangements. Both curves have the same Gaussian smearing of 0.1 eV.

### Limits

The mesh's least gap at rest is 3.47 eV, against 3.46 eV at the wave vectors where the gap's shift is followed. A mesh this coarse can leave false peaks in either curve, and no finer one was tried.

The smallest areas can follow the smearing's tail and each arrangement's outermost levels, whose least gaps on the mesh are 3.28, 3.25, 3.09 and 3.08 eV. Those depend on the supercell's size, so these shifts aren't the gap's.

Electrons and holes don't interact, the gap is that of r²SCAN+rVV10, and spin–orbit coupling, thermal expansion and polar waves longer than the supercell are left out.

The bars are half the difference between two pairs of arrangements, and at least one in the last digit. They cover sampling alone, and two pairs can agree by chance.

The displacements are those of PET-MAD's harmonic phonons, and DFT's restoring work on them is 1.20 times the harmonic one.

### Wall time and hardware

VASP, r²SCAN+rVV10, self-consistent density and optical spectrum of a supercell of 52 atoms: a median of 12 min of wall time each (11 to 13 over 5 runs, to the nearest minute), on 60 virtual x86-64 CPUs of shared hosts, with one rank on each or on every other one
